# Thermoelectric transport: Si3SnHgSe9, polymorph S58

The bands are VASP's, in r²SCAN, with a Hubbard U where the polymorph has one.

The nominal charges in Si3SnHgSe9 are Si +4, Sn +4, Hg +2 and Se -2.

## Thermoelectric transport in Si3SnHgSe9 (S58)

State S64 stands for the polymorph. Values are also given for S58, which has no share of its own. The bands, and any rates of scattering, are those of the calculation of the carriers.

## Ordering S64

### From the bands alone

The Seebeck coefficient S is the mean entropy that a carrier takes with it, over its charge. It depends on how the time between collisions changes with energy, and not on its size, so with few carriers, all of one kind, the bands nearly settle it. Rigid bands are filled to each doping. Two simple models show how much it hangs on the scattering: one time for all carriers, and a rate in proportion to the density of states, as sound waves give. σ/τ is the conductivity for each second of that one time. A mean S is tr(σS)/tr σ, in which each direction counts by its conductivity, so off-diagonal terms can put it outside the three entries shown. The second model's rate can turn the sign of S, which is that model's doing and no prediction. Where heat excites about as many carriers as the doping gives, electrons and holes cancel in S, which then hangs on the gap and on the ratio of their times.

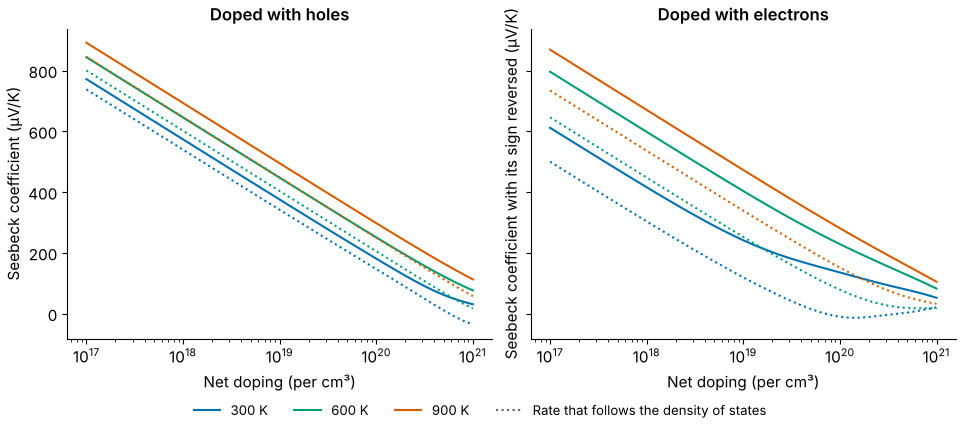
The Seebeck coefficient of state S64 of Si3SnHgSe9 (S58) from its bands alone, for grains side by side. Solid lines give every carrier the same time between collisions, and dotted ones a rate of scattering in proportion to the density of states.

With holes, BoltzTraP2's sums give the following, with S in μV/K:

| T (K) | Net doping per cm³ | Fermi level into the band (eV) | S xx | S yy | S zz | Mean S | Mean S in the second model | σ/τ (S/(m s)) |
| --- | --- | --- | --- | --- | --- | --- | --- | --- |
| 300 | 10¹⁷ | −0.176 | +769 | +769 | +747 | +772 | +738 | 1.77×10¹⁵ |
| 300 | 3×10¹⁷ | −0.148 | +675 | +674 | +652 | +677 | +643 | 5.30×10¹⁵ |
| 300 | 10¹⁸ | −0.117 | +571 | +571 | +548 | +573 | +540 | 1.77×10¹⁶ |
| 300 | 3×10¹⁸ | −0.088 | +476 | +476 | +454 | +479 | +445 | 5.29×10¹⁶ |
| 300 | 10¹⁹ | −0.056 | +373 | +373 | +352 | +375 | +342 | 1.76×10¹⁷ |
| 300 | 3×10¹⁹ | −0.026 | +279 | +279 | +262 | +282 | +248 | 5.24×10¹⁷ |
| 300 | 10²⁰ | +0.014 | +180 | +177 | +173 | +181 | +147 | 1.70×10¹⁸ |
| 300 | 3×10²⁰ | +0.064 | +98 | +91 | +113 | +94 | +53 | 4.54×10¹⁸ |
| 300 | 10²¹ | +0.140 | +32 | +36 | +63 | +31 | −36 | 8.54×10¹⁸ |
| 600 | 10¹⁷ | −0.409 | +847 | +844 | +864 | +844 | +800 | 1.20×10¹⁵ |
| 600 | 3×10¹⁷ | −0.352 | +752 | +750 | +770 | +749 | +706 | 3.61×10¹⁵ |
| 600 | 10¹⁸ | −0.290 | +649 | +646 | +666 | +646 | +602 | 1.20×10¹⁶ |
| 600 | 3×10¹⁸ | −0.233 | +554 | +551 | +571 | +551 | +507 | 3.60×10¹⁶ |
| 600 | 10¹⁹ | −0.170 | +451 | +448 | +468 | +447 | +403 | 1.20×10¹⁷ |
| 600 | 3×10¹⁹ | −0.112 | +356 | +354 | +375 | +353 | +309 | 3.55×10¹⁷ |
| 600 | 10²⁰ | −0.046 | +255 | +252 | +277 | +251 | +205 | 1.13×10¹⁸ |
| 600 | 3×10²⁰ | +0.022 | +166 | +164 | +195 | +161 | +111 | 3.02×10¹⁸ |
| 600 | 10²¹ | +0.115 | +83 | +84 | +121 | +76 | +17 | 6.82×10¹⁸ |
| 900 | 10¹⁷ | −0.670 | +900 | +894 | +949 | +891 | +845 | 8.05×10¹⁴ |
| 900 | 3×10¹⁷ | −0.585 | +806 | +800 | +854 | +797 | +750 | 2.41×10¹⁵ |
| 900 | 10¹⁸ | −0.491 | +702 | +696 | +751 | +693 | +646 | 8.04×10¹⁵ |
| 900 | 3×10¹⁸ | −0.406 | +607 | +601 | +656 | +598 | +552 | 2.41×10¹⁶ |
| 900 | 10¹⁹ | −0.312 | +504 | +498 | +553 | +495 | +448 | 8.01×10¹⁶ |
| 900 | 3×10¹⁹ | −0.226 | +409 | +403 | +459 | +400 | +353 | 2.38×10¹⁷ |
| 900 | 10²⁰ | −0.130 | +307 | +301 | +358 | +298 | +250 | 7.70×10¹⁷ |
| 900 | 3×10²⁰ | −0.037 | +216 | +210 | +272 | +206 | +156 | 2.12×10¹⁸ |
| 900 | 10²¹ | +0.080 | +126 | +117 | +194 | +112 | +57 | 5.38×10¹⁸ |

With four different tenths of the k-points left out of the fit, the mean S at 300 K and 10¹⁹ holes per cm³ is +376.6, +375.9, +376.5 and +375.9.

With electrons, BoltzTraP2's sums give the following, with S in μV/K:

| T (K) | Net doping per cm³ | Fermi level into the band (eV) | S xx | S yy | S zz | Mean S | Mean S in the second model | σ/τ (S/(m s)) |
| --- | --- | --- | --- | --- | --- | --- | --- | --- |
| 300 | 10¹⁷ | −0.111 | −622 | −616 | −567 | −612 | −500 | 6.25×10¹⁵ |
| 300 | 3×10¹⁷ | −0.082 | −528 | −522 | −473 | −518 | −406 | 1.87×10¹⁶ |
| 300 | 10¹⁸ | −0.051 | −426 | −421 | −371 | −416 | −303 | 6.19×10¹⁶ |
| 300 | 3×10¹⁸ | −0.021 | −338 | −332 | −280 | −327 | −213 | 1.81×10¹⁷ |
| 300 | 10¹⁹ | +0.015 | −252 | −246 | −190 | −241 | −119 | 5.64×10¹⁷ |
| 300 | 3×10¹⁹ | +0.052 | −194 | −187 | −123 | −183 | −44 | 1.46×10¹⁸ |
| 300 | 10²⁰ | +0.097 | −145 | −137 | −67 | −135 | +11 | 3.75×10¹⁸ |
| 300 | 3×10²⁰ | +0.150 | −103 | −94 | −31 | −95 | +5 | 8.51×10¹⁸ |
| 300 | 10²¹ | +0.233 | −55 | −51 | −8 | −52 | −20 | 2.01×10¹⁹ |
| 600 | 10¹⁷ | −0.325 | −809 | −798 | −714 | −796 | −646 | 3.23×10¹⁵ |
| 600 | 3×10¹⁷ | −0.269 | −714 | −704 | −620 | −702 | −551 | 9.70×10¹⁵ |
| 600 | 10¹⁸ | −0.206 | −611 | −600 | −516 | −598 | −448 | 3.23×10¹⁶ |
| 600 | 3×10¹⁸ | −0.149 | −517 | −506 | −422 | −504 | −354 | 9.64×10¹⁶ |
| 600 | 10¹⁹ | −0.086 | −416 | −405 | −321 | −403 | −252 | 3.16×10¹⁷ |
| 600 | 3×10¹⁹ | −0.027 | −328 | −317 | −233 | −316 | −164 | 9.13×10¹⁷ |
| 600 | 10²⁰ | +0.042 | −239 | −229 | −147 | −229 | −79 | 2.75×10¹⁸ |
| 600 | 3×10²⁰ | +0.114 | −166 | −158 | −82 | −158 | −27 | 7.00×10¹⁸ |
| 600 | 10²¹ | +0.218 | −85 | −82 | −27 | −82 | −18 | 1.74×10¹⁹ |
| 900 | 10¹⁷ | −0.575 | −877 | −870 | −791 | −869 | −734 | 2.21×10¹⁵ |
| 900 | 3×10¹⁷ | −0.490 | −782 | −775 | −697 | −774 | −640 | 6.64×10¹⁵ |
| 900 | 10¹⁸ | −0.396 | −678 | −672 | −593 | −670 | −536 | 2.21×10¹⁶ |
| 900 | 3×10¹⁸ | −0.311 | −584 | −577 | −499 | −576 | −442 | 6.62×10¹⁶ |
| 900 | 10¹⁹ | −0.217 | −481 | −474 | −396 | −473 | −339 | 2.20×10¹⁷ |
| 900 | 3×10¹⁹ | −0.131 | −387 | −381 | −303 | −380 | −247 | 6.49×10¹⁷ |
| 900 | 10²⁰ | −0.033 | −288 | −282 | −206 | −281 | −151 | 2.07×10¹⁸ |
| 900 | 3×10²⁰ | +0.063 | −201 | −196 | −125 | −196 | −79 | 5.60×10¹⁸ |
| 900 | 10²¹ | +0.192 | −107 | −106 | −48 | −105 | −32 | 1.46×10¹⁹ |

With four different tenths of the k-points left out of the fit, the mean S at 300 K and 10¹⁹ electrons per cm³ is −241.3, −241.3, −241.2 and −241.1.

### With calculated scattering

The power factor S²σ needs the time between collisions, which the calculation of the mobility gave state by state. The figure of merit is zT = S²σT/(κₑ + κₗ), where κₑ is the heat that the carriers conduct and κₗ the lattice's. The means are for grains side by side, which is the most that a polycrystal can conduct. In their Seebeck coefficient each direction counts by its conductivity, whereas AMSET's printout, shown with the mobility, has the plain mean. By convention here, the highest power factor is sought only where the Seebeck coefficient is at least 100 μV/K in size, and the highest zT at any doping. L = κₑ/σT is the Lorenz number, which tends to π²k²/3e² in a metal. The lattice's conductivity is the polymorph's mean from its phonons in the learned potential, with that calculation's limits, which grow when it is hot: 0.77 W/(m K) at 300 K, 0.55 W/(m K) at 600 K and 0.47 W/(m K) at 900 K.

With holes at 300 K, the tensors that AMSET returned give:

| Holes per cm³ | σ (S/cm) | S (μV/K) | S²σ (μW/(cm K²)) | κₑ (W/(m K)) | L (10⁻⁸ V²/K²) | zT |
| --- | --- | --- | --- | --- | --- | --- |
| 3×10¹⁷ | 0.207 | +682 | 0.0962 | 8.27×10⁻⁵ | 1.33 | 0.0037 |
| 10¹⁸ | 0.674 | +579 | 0.226 | 2.69×10⁻⁴ | 1.33 | 0.0088 |
| 3×10¹⁸ | 1.95 | +486 | 0.461 | 7.83×10⁻⁴ | 1.34 | 0.018 |
| 10¹⁹ | 6.19 | +383 | 0.908 | 0.00250 | 1.35 | 0.035 |
| 3×10¹⁹ | 17.7 | +289 | 1.48 | 0.00719 | 1.35 | 0.057 |
| 10²⁰ | 55.9 | +185 | 1.92 | 0.0229 | 1.36 | 0.072 |
| 3×10²⁰ | 143 | +91 | 1.19 | 0.0624 | 1.45 | 0.043 |
| 10²¹ | 235 | +22 | 0.118 | 0.152 | 2.16 | 0.0038 |

The power factor peaks, between those rows, at 1.92 μW/(cm K²), with 9.4×10¹⁹ holes per cm³ and S = +191 μV/K. The coarser mesh gives 1.88. The figure of merit peaks, between those rows, at 0.0724, with 9.4×10¹⁹ holes per cm³ and S = +191 μV/K. The coarser mesh gives 0.0710. The best row has zT = 1.92×10⁻⁴ W/(m K²) × 300 K / (0.0229 + 0.772) W/(m K) = 0.072.

With holes at 600 K, the tensors that AMSET returned give:

| Holes per cm³ | σ (S/cm) | S (μV/K) | S²σ (μW/(cm K²)) | κₑ (W/(m K)) | L (10⁻⁸ V²/K²) | zT |
| --- | --- | --- | --- | --- | --- | --- |
| 3×10¹⁷ | 0.0757 | +746 | 0.0421 | 4.92×10⁻⁵ | 1.08 | 0.0046 |
| 10¹⁸ | 0.249 | +643 | 0.103 | 1.60×10⁻⁴ | 1.08 | 0.011 |
| 3×10¹⁸ | 0.730 | +549 | 0.220 | 4.70×10⁻⁴ | 1.07 | 0.024 |
| 10¹⁹ | 2.34 | +446 | 0.466 | 0.00151 | 1.08 | 0.051 |
| 3×10¹⁹ | 6.63 | +353 | 0.824 | 0.00433 | 1.09 | 0.090 |
| 10²⁰ | 20.2 | +251 | 1.27 | 0.0136 | 1.12 | 0.14 |
| 3×10²⁰ | 51.4 | +160 | 1.32 | 0.0375 | 1.21 | 0.14 |
| 10²¹ | 110 | +77 | 0.647 | 0.101 | 1.53 | 0.060 |

The power factor peaks, between those rows, at 1.38 μW/(cm K²), with 2.0×10²⁰ holes per cm³ and S = +194 μV/K. The coarser mesh gives 1.36. The figure of merit peaks, between those rows, at 0.145, with 1.8×10²⁰ holes per cm³ and S = +199 μV/K. The coarser mesh gives 0.143. The best row has zT = 1.32×10⁻⁴ W/(m K²) × 600 K / (0.0375 + 0.546) W/(m K) = 0.14.

With holes at 900 K, the tensors that AMSET returned give:

| Holes per cm³ | σ (S/cm) | S (μV/K) | S²σ (μW/(cm K²)) | κₑ (W/(m K)) | L (10⁻⁸ V²/K²) | zT |
| --- | --- | --- | --- | --- | --- | --- |
| 3×10¹⁷ | 0.0313 | +799 | 0.0200 | 2.82×10⁻⁵ | 1.00 | 0.0038 |
| 10¹⁸ | 0.103 | +696 | 0.0499 | 8.93×10⁻⁵ | 0.96 | 0.0095 |
| 3×10¹⁸ | 0.303 | +602 | 0.110 | 2.61×10⁻⁴ | 0.96 | 0.021 |
| 10¹⁹ | 0.977 | +499 | 0.243 | 8.36×10⁻⁴ | 0.95 | 0.046 |
| 3×10¹⁹ | 2.80 | +405 | 0.459 | 0.00240 | 0.95 | 0.087 |
| 10²⁰ | 8.65 | +303 | 0.792 | 0.00760 | 0.98 | 0.15 |
| 3×10²⁰ | 23.2 | +210 | 1.02 | 0.0216 | 1.03 | 0.19 |
| 10²¹ | 58.2 | +115 | 0.775 | 0.0629 | 1.20 | 0.13 |

The power factor peaks, between those rows, at 1.03 μW/(cm K²), with 3.4×10²⁰ holes per cm³ and S = +200 μV/K. The coarser mesh gives 1.03. The figure of merit peaks, between those rows, at 0.187, with 3.2×10²⁰ holes per cm³ and S = +206 μV/K. The coarser mesh gives 0.187. The best row has zT = 1.02×10⁻⁴ W/(m K²) × 900 K / (0.0216 + 0.471) W/(m K) = 0.19.

With electrons at 300 K, the tensors that AMSET returned give:

| Electrons per cm³ | σ (S/cm) | S (μV/K) | S²σ (μW/(cm K²)) | κₑ (W/(m K)) | L (10⁻⁸ V²/K²) | zT |
| --- | --- | --- | --- | --- | --- | --- |
| 3×10¹⁷ | 1.89 | −486 | 0.446 | 0.00109 | 1.93 | 0.017 |
| 10¹⁸ | 5.92 | −386 | 0.883 | 0.00348 | 1.96 | 0.034 |
| 3×10¹⁸ | 16.2 | −299 | 1.45 | 0.00978 | 2.01 | 0.056 |
| 10¹⁹ | 45.1 | −213 | 2.05 | 0.0285 | 2.10 | 0.077 |
| 3×10¹⁹ | 102 | −154 | 2.41 | 0.0662 | 2.17 | 0.086 |
| 10²⁰ | 218 | −108 | 2.53 | 0.138 | 2.11 | 0.083 |
| 3×10²⁰ | 392 | −71 | 1.98 | 0.252 | 2.14 | 0.058 |
| 10²¹ | 659 | −41 | 1.11 | 0.418 | 2.11 | 0.028 |

The power factor peaks, between those rows, at 2.56 μW/(cm K²), with 7.7×10¹⁹ electrons per cm³ and S = −117 μV/K. The coarser mesh gives 2.63. The figure of merit peaks, between those rows, at 0.0875, with 5.1×10¹⁹ electrons per cm³ and S = −132 μV/K. The coarser mesh gives 0.0928. The best row has zT = 2.41×10⁻⁴ W/(m K²) × 300 K / (0.0662 + 0.772) W/(m K) = 0.086.

With electrons at 600 K, the tensors that AMSET returned give:

| Electrons per cm³ | σ (S/cm) | S (μV/K) | S²σ (μW/(cm K²)) | κₑ (W/(m K)) | L (10⁻⁸ V²/K²) | zT |
| --- | --- | --- | --- | --- | --- | --- |
| 3×10¹⁷ | 0.336 | −669 | 0.151 | 3.31×10⁻⁴ | 1.64 | 0.017 |
| 10¹⁸ | 1.09 | −567 | 0.352 | 0.00108 | 1.64 | 0.039 |
| 3×10¹⁸ | 3.17 | −475 | 0.716 | 0.00314 | 1.65 | 0.078 |
| 10¹⁹ | 9.93 | −376 | 1.40 | 0.00987 | 1.66 | 0.15 |
| 3×10¹⁹ | 27.2 | −288 | 2.25 | 0.0270 | 1.66 | 0.24 |
| 10²⁰ | 75.1 | −200 | 3.02 | 0.0738 | 1.64 | 0.29 |
| 3×10²⁰ | 167 | −133 | 2.97 | 0.160 | 1.60 | 0.25 |
| 10²¹ | 333 | −67 | 1.52 | 0.313 | 1.57 | 0.11 |

The power factor peaks, between those rows, at 3.14 μW/(cm K²), with 1.7×10²⁰ electrons per cm³ and S = −166 μV/K. The coarser mesh gives 3.19. The figure of merit peaks, between those rows, at 0.293, with 1.1×10²⁰ electrons per cm³ and S = −191 μV/K. The coarser mesh gives 0.300. The best row has zT = 3.02×10⁻⁴ W/(m K²) × 600 K / (0.0738 + 0.546) W/(m K) = 0.29.

With electrons at 900 K, the tensors that AMSET returned give:

| Electrons per cm³ | σ (S/cm) | S (μV/K) | S²σ (μW/(cm K²)) | κₑ (W/(m K)) | L (10⁻⁸ V²/K²) | zT |
| --- | --- | --- | --- | --- | --- | --- |
| 3×10¹⁷ | 0.132 | −751 | 0.0745 | 1.44×10⁻⁴ | 1.22 | 0.014 |
| 10¹⁸ | 0.433 | −648 | 0.182 | 4.74×10⁻⁴ | 1.21 | 0.035 |
| 3×10¹⁸ | 1.27 | −555 | 0.392 | 0.00139 | 1.21 | 0.075 |
| 10¹⁹ | 4.08 | −453 | 0.838 | 0.00447 | 1.22 | 0.16 |
| 3×10¹⁹ | 11.6 | −361 | 1.51 | 0.0127 | 1.22 | 0.28 |
| 10²⁰ | 35.0 | −261 | 2.39 | 0.0385 | 1.22 | 0.42 |
| 3×10²⁰ | 87.3 | −177 | 2.73 | 0.0969 | 1.23 | 0.43 |
| 10²¹ | 196 | −93 | 1.69 | 0.231 | 1.31 | 0.22 |

The power factor peaks, between those rows, at 2.75 μW/(cm K²), with 2.6×10²⁰ electrons per cm³ and S = −188 μV/K. The coarser mesh gives 2.76. The figure of merit peaks, between those rows, at 0.453, with 2.0×10²⁰ electrons per cm³ and S = −208 μV/K. The coarser mesh gives 0.457. The best row has zT = 2.73×10⁻⁴ W/(m K²) × 900 K / (0.0969 + 0.471) W/(m K) = 0.43.

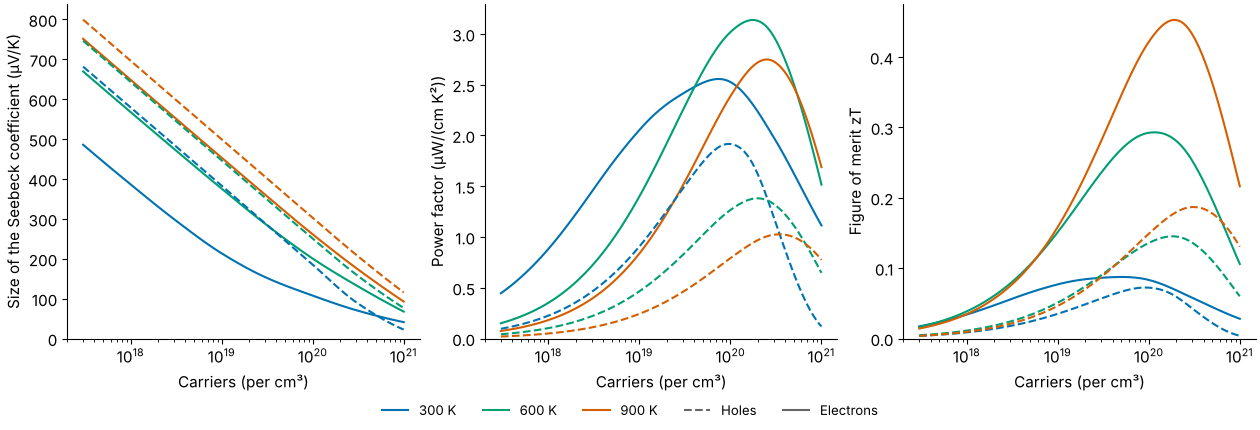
The Seebeck coefficient, power factor and figure of merit of state S64 of Si3SnHgSe9 (S58) against doping, for grains side by side, with calculated scattering rates. Each curve ends at 10²¹ per cm³, or sooner where the Fermi level lies too deep in the band for these sums. The free path is too short for the Boltzmann equation for holes at 600 and 900 K.

## Ordering S58

### From the bands alone

The Seebeck coefficient S is the mean entropy that a carrier takes with it, over its charge. It depends on how the time between collisions changes with energy, and not on its size, so with few carriers, all of one kind, the bands nearly settle it. Rigid bands are filled to each doping. Two simple models show how much it hangs on the scattering: one time for all carriers, and a rate in proportion to the density of states, as sound waves give. σ/τ is the conductivity for each second of that one time. A mean S is tr(σS)/tr σ, in which each direction counts by its conductivity, so off-diagonal terms can put it outside the three entries shown. The second model's rate can turn the sign of S, which is that model's doing and no prediction. Where heat excites about as many carriers as the doping gives, electrons and holes cancel in S, which then hangs on the gap and on the ratio of their times.

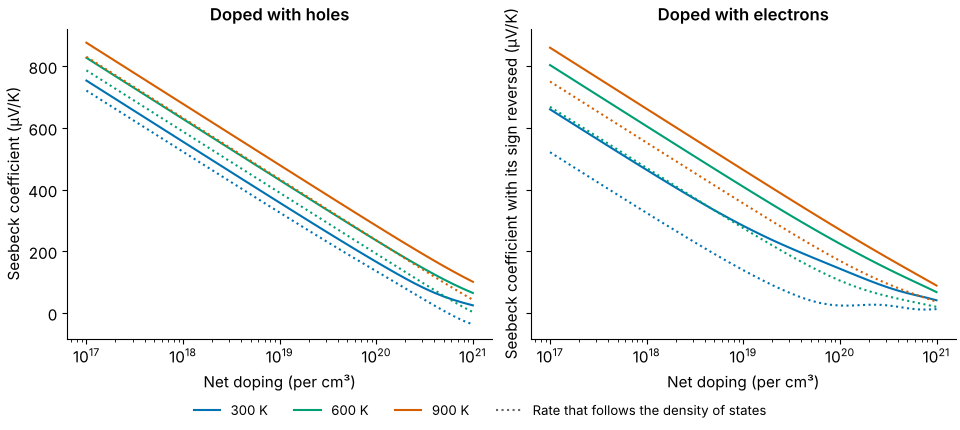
The Seebeck coefficient of state S58 of Si3SnHgSe9 from its bands alone, for grains side by side. Solid lines give every carrier the same time between collisions, and dotted ones a rate of scattering in proportion to the density of states.

With holes, BoltzTraP2's sums give the following, with S in μV/K:

| T (K) | Net doping per cm³ | Fermi level into the band (eV) | S xx | S yy | S zz | Mean S | Mean S in the second model | σ/τ (S/(m s)) |
| --- | --- | --- | --- | --- | --- | --- | --- | --- |
| 300 | 10¹⁷ | −0.174 | +764 | +750 | +736 | +754 | +722 | 2.36×10¹⁵ |
| 300 | 3×10¹⁷ | −0.145 | +669 | +655 | +641 | +659 | +627 | 7.07×10¹⁵ |
| 300 | 10¹⁸ | −0.114 | +565 | +551 | +538 | +556 | +523 | 2.36×10¹⁶ |
| 300 | 3×10¹⁸ | −0.086 | +471 | +457 | +444 | +461 | +429 | 7.05×10¹⁶ |
| 300 | 10¹⁹ | −0.054 | +367 | +354 | +342 | +358 | +326 | 2.33×10¹⁷ |
| 300 | 3×10¹⁹ | −0.023 | +274 | +261 | +253 | +265 | +234 | 6.87×10¹⁷ |
| 300 | 10²⁰ | +0.017 | +175 | +161 | +166 | +166 | +136 | 2.16×10¹⁸ |
| 300 | 3×10²⁰ | +0.070 | +94 | +79 | +103 | +84 | +47 | 5.50×10¹⁸ |
| 300 | 10²¹ | +0.157 | +34 | +29 | +41 | +25 | −37 | 1.02×10¹⁹ |
| 600 | 10¹⁷ | −0.402 | +840 | +827 | +852 | +828 | +787 | 1.58×10¹⁵ |
| 600 | 3×10¹⁷ | −0.345 | +745 | +733 | +757 | +733 | +692 | 4.75×10¹⁵ |
| 600 | 10¹⁸ | −0.283 | +642 | +629 | +653 | +629 | +589 | 1.58×10¹⁶ |
| 600 | 3×10¹⁸ | −0.226 | +547 | +534 | +559 | +535 | +494 | 4.74×10¹⁶ |
| 600 | 10¹⁹ | −0.163 | +444 | +431 | +456 | +431 | +390 | 1.57×10¹⁷ |
| 600 | 3×10¹⁹ | −0.105 | +350 | +337 | +363 | +337 | +296 | 4.65×10¹⁷ |
| 600 | 10²⁰ | −0.037 | +248 | +236 | +265 | +235 | +192 | 1.48×10¹⁸ |
| 600 | 3×10²⁰ | +0.033 | +160 | +149 | +186 | +147 | +99 | 3.84×10¹⁸ |
| 600 | 10²¹ | +0.132 | +78 | +74 | +125 | +65 | +3 | 8.29×10¹⁸ |
| 900 | 10¹⁷ | −0.658 | +891 | +880 | +939 | +877 | +831 | 1.05×10¹⁵ |
| 900 | 3×10¹⁷ | −0.573 | +797 | +786 | +844 | +782 | +736 | 3.16×10¹⁵ |
| 900 | 10¹⁸ | −0.480 | +693 | +682 | +740 | +678 | +633 | 1.05×10¹⁶ |
| 900 | 3×10¹⁸ | −0.394 | +598 | +587 | +646 | +584 | +538 | 3.16×10¹⁶ |
| 900 | 10¹⁹ | −0.301 | +495 | +484 | +543 | +480 | +434 | 1.05×10¹⁷ |
| 900 | 3×10¹⁹ | −0.215 | +400 | +390 | +449 | +386 | +340 | 3.11×10¹⁷ |
| 900 | 10²⁰ | −0.118 | +298 | +287 | +349 | +283 | +236 | 9.99×10¹⁷ |
| 900 | 3×10²⁰ | −0.024 | +207 | +197 | +265 | +192 | +142 | 2.70×10¹⁸ |
| 900 | 10²¹ | +0.097 | +117 | +108 | +191 | +101 | +43 | 6.59×10¹⁸ |

With four different tenths of the k-points left out of the fit, the mean S at 300 K and 10¹⁹ holes per cm³ is +359.6, +357.0, +358.5 and +357.1.

With electrons, BoltzTraP2's sums give the following, with S in μV/K:

| T (K) | Net doping per cm³ | Fermi level into the band (eV) | S xx | S yy | S zz | Mean S | Mean S in the second model | σ/τ (S/(m s)) |
| --- | --- | --- | --- | --- | --- | --- | --- | --- |
| 300 | 10¹⁷ | −0.121 | −663 | −676 | −587 | −661 | −522 | 5.08×10¹⁵ |
| 300 | 3×10¹⁷ | −0.092 | −569 | −582 | −493 | −567 | −427 | 1.52×10¹⁶ |
| 300 | 10¹⁸ | −0.061 | −467 | −480 | −391 | −464 | −325 | 5.04×10¹⁶ |
| 300 | 3×10¹⁸ | −0.032 | −377 | −389 | −299 | −374 | −233 | 1.49×10¹⁷ |
| 300 | 10¹⁹ | +0.002 | −285 | −298 | −205 | −283 | −139 | 4.70×10¹⁷ |
| 300 | 3×10¹⁹ | +0.035 | −214 | −225 | −129 | −212 | −66 | 1.27×10¹⁸ |
| 300 | 10²⁰ | +0.079 | −144 | −153 | −60 | −144 | −24 | 3.53×10¹⁸ |
| 300 | 3×10²⁰ | +0.135 | −84 | −90 | −15 | −85 | −26 | 8.52×10¹⁸ |
| 300 | 10²¹ | +0.235 | −46 | −39 | −9 | −42 | −13 | 1.99×10¹⁹ |
| 600 | 10¹⁷ | −0.338 | −806 | −813 | −713 | −804 | −669 | 3.07×10¹⁵ |
| 600 | 3×10¹⁷ | −0.281 | −711 | −718 | −618 | −710 | −574 | 9.20×10¹⁵ |
| 600 | 10¹⁸ | −0.219 | −608 | −615 | −515 | −606 | −471 | 3.06×10¹⁶ |
| 600 | 3×10¹⁸ | −0.161 | −514 | −520 | −421 | −512 | −377 | 9.16×10¹⁶ |
| 600 | 10¹⁹ | −0.098 | −411 | −418 | −319 | −410 | −276 | 3.02×10¹⁷ |
| 600 | 3×10¹⁹ | −0.039 | −320 | −326 | −228 | −319 | −188 | 8.84×10¹⁷ |
| 600 | 10²⁰ | +0.030 | −226 | −231 | −137 | −225 | −105 | 2.74×10¹⁸ |
| 600 | 3×10²⁰ | +0.105 | −148 | −149 | −68 | −146 | −56 | 7.15×10¹⁸ |
| 600 | 10²¹ | +0.221 | −72 | −66 | −30 | −68 | −20 | 1.75×10¹⁹ |
| 900 | 10¹⁷ | −0.582 | −864 | −864 | −782 | −861 | −751 | 2.26×10¹⁵ |
| 900 | 3×10¹⁷ | −0.497 | −769 | −769 | −688 | −766 | −656 | 6.79×10¹⁵ |
| 900 | 10¹⁸ | −0.403 | −665 | −665 | −584 | −662 | −553 | 2.26×10¹⁶ |
| 900 | 3×10¹⁸ | −0.318 | −571 | −571 | −489 | −568 | −458 | 6.78×10¹⁶ |
| 900 | 10¹⁹ | −0.224 | −467 | −467 | −386 | −464 | −356 | 2.25×10¹⁷ |
| 900 | 3×10¹⁹ | −0.137 | −374 | −374 | −294 | −371 | −264 | 6.67×10¹⁷ |
| 900 | 10²⁰ | −0.039 | −274 | −272 | −196 | −270 | −170 | 2.13×10¹⁸ |
| 900 | 3×10²⁰ | +0.060 | −186 | −182 | −116 | −182 | −97 | 5.81×10¹⁸ |
| 900 | 10²¹ | +0.198 | −95 | −86 | −52 | −89 | −37 | 1.48×10¹⁹ |

With four different tenths of the k-points left out of the fit, the mean S at 300 K and 10¹⁹ electrons per cm³ is −282.8, −282.8, −282.8 and −282.9.

### Limits

The error bar on a Seebeck coefficient from the bands alone is its largest change when a tenth of the k-points is left out of the fit. An error bar on a value with calculated scattering is its change on a coarser mesh. That covers the sampling alone, and not the functional or the model. The holes' coupling to polar phonons is α = 2.0, and AMSET's rates are only of the first order in it, so their mobility from the Boltzmann equation is rough. AMSET's mesh is too coarse along the electrons' light axis, where the band rises by about kT or more from one point to the next. So their mobilities, and the conductivities, power factors and zT that rest on them, may be off by much more than their error bars. Along [0 0 1] the holes' mass is over 3, so their motion that way would be by hopping, and band transport's values along it aren't to be believed. At 600 and 900 K the holes' free path is no more than an atomic spacing, so the Boltzmann equation fails there, with all that rests on it. Spin–orbit coupling is left out of S64 and S58, though heavy elements make up much of a band edge in the run that relaxed the cell, so that side's mass is uncertain. No power factor of S58 is given. It would need the static permittivity and the elastic constants of this cell from DFT. The error bar on zT also has that of the lattice's conductivity, 45% at 300 K and taken as the same share when hot, added in quadrature. A power factor is only as good as the mobility, whose limits it shares, and so is zT. The bands are taken as rigid, and as they are at 0 K. Whether the crystal can be doped so far, or survives these temperatures, isn't decided here.

A later run of AMSET, on a mesh fitted to the carriers' masses, replaces these mobilities, power factors and zT wherever it has values. It's printed at the end of the first output on this polymorph's mobility. The figures show the first mesh.
